# The melt: density, structure, diffusion, conductivity and viscosity: Au5I4Cl, polymorph F1

The nominal charges in Au5I4Cl are Au +1, I -1 and Cl -1.

Classical molecular dynamics of the melt in a learned interatomic potential, with diffusion from mean squared displacements and viscosity from the Green–Kubo relation. A melt has no memory of a polymorph, so this holds for the composition. The box holds 320 atoms for 82 ps, so the melt cannot part into two liquids or lose a gas as a real one might, and diffusion in so small a box is somewhat too slow. The nuclei are classical, and the potential has no explicit electrons.

A box of 320 atoms was melted at 1314 K and drawn out into a cube. Copies were run at 1.05, 1.2 and 1.35 times 750 K, from which a slab of polymorph F1 showed signs of melting beside its melt in the runs on the crystal. The melting point may lie well below that. Each settled for 12 ps and was measured for 20 ps at zero pressure, and then ran for 50 ps at its mean volume with a weak thermostat. The time step was 3 fs.

A run is left out if it swelled to over 2.5 times the volume of the crystal at rest, as when something boils off, or if its volume drifted steadily by over 6% from the first three tenths of the measured stretch to the last three. So is any run hotter than one that swelled.

| T (K) | Volume over the crystal's | Drift (%) | Kept |
| --- | --- | --- | --- |
| 790 | 1.16 ± 0.01 | -1.5 | yes |
| 900 | 1.18 ± 0.02 | -2.8 | yes |
| 1010 | 1.19 ± 0.01 | 2.3 | yes |

## Density and heat capacity

The enthalpy is measured from the crystal at rest, whose volume is 30.19 Å³ per atom. Errors are from five blocks, and are doubled, since a melt's blocks are correlated. The density is 1.66054 × 152.790/V, where 152.790 is the mean atomic mass.

| T set (K) | T found (K) | Enthalpy (meV/atom) | V (Å³/atom) | Density (g/cm³) |
| --- | --- | --- | --- | --- |
| 790 | 787 | 295.9 ± 5.6 | 35.08 ± 0.28 | 7.233 ± 0.058 |
| 900 | 899 | 342.0 ± 5.8 | 35.73 ± 0.55 | 7.100 ± 0.109 |
| 1010 | 1007 | 375.7 ± 6.1 | 36.03 ± 0.41 | 7.042 ± 0.081 |

A melt that is still settling, or boiling, shows a drift. These are successive tenths of each measured stretch, as the enthalpy and V.

| Tenth | 790 K | 900 K | 1010 K |
| --- | --- | --- | --- |
| 1 | 301.2, 34.95 | 357.1, 36.02 | 367.0, 35.88 |
| 2 | 296.3, 35.37 | 341.0, 36.37 | 370.6, 35.40 |
| 3 | 294.2, 35.51 | 343.3, 35.80 | 383.0, 35.86 |
| 4 | 297.1, 34.94 | 345.4, 36.81 | 381.2, 36.35 |
| 5 | 295.8, 35.37 | 349.1, 36.49 | 370.0, 36.31 |
| 6 | 282.2, 35.60 | 341.9, 35.41 | 366.5, 35.59 |
| 7 | 283.8, 34.76 | 330.5, 35.22 | 369.3, 35.24 |
| 8 | 299.1, 34.85 | 334.0, 35.48 | 385.5, 36.08 |
| 9 | 307.1, 34.61 | 334.3, 34.52 | 382.3, 36.99 |
| 10 | 302.4, 34.80 | 343.9, 35.20 | 381.4, 36.56 |

A straight line's slope is Σ (T − T̄) y / Σ (T − T̄)², with the temperatures found, and its error is from the points' errors or their scatter, whichever is larger. With y = ln V the expansion is 2.95/24203 = 122 ± 63 × 10⁻⁶/K, and with y the enthalpy the heat capacity is 8781/24203 = 0.3628 meV/K per atom, or 4.21 ± 0.43 k.

## Structure

g(r) is the density of one element's atoms at a distance r from another's, over their mean density. It was gathered in steps of 0.05 Å, and is printed in steps of 0.1 Å from the first that isn't empty.

At 790 K:

| r (Å) | Au–Au | Au–Cl | Au–I | Cl–Cl | Cl–I | I–I |
| --- | --- | --- | --- | --- | --- | --- |
| 2.05 | 0 | 0.02 | 0 | 0 | 0 | 0 |
| 2.15 | 0 | 0.73 | 0 | 0 | 0 | 0 |
| 2.25 | 0 | 4.38 | 0 | 0 | 0 | 0 |
| 2.35 | 0 | 5.65 | 0.13 | 0 | 0 | 0 |
| 2.45 | 0.05 | 3.32 | 1.86 | 0 | 0 | 0 |
| 2.55 | 0.50 | 1.34 | 5.26 | 0 | 0 | 0 |
| 2.65 | 1.53 | 0.71 | 4.92 | 0.02 | 0 | 0 |
| 2.75 | 2.38 | 0.53 | 2.63 | 0 | 0 | 0 |
| 2.85 | 2.60 | 0.53 | 1.23 | 0.07 | 0 | 0 |
| 2.95 | 2.37 | 0.59 | 0.69 | 0.11 | 0.02 | 0 |
| 3.05 | 1.92 | 0.64 | 0.54 | 0.41 | 0.06 | 0 |
| 3.15 | 1.56 | 0.72 | 0.55 | 0.35 | 0.17 | 0.01 |
| 3.25 | 1.30 | 0.82 | 0.57 | 0.88 | 0.43 | 0.02 |
| 3.35 | 1.09 | 0.86 | 0.69 | 1.05 | 0.66 | 0.09 |
| 3.45 | 1.04 | 0.95 | 0.78 | 1.27 | 0.94 | 0.22 |
| 3.55 | 0.94 | 1.04 | 0.84 | 1.62 | 1.26 | 0.45 |
| 3.65 | 0.92 | 1.01 | 0.90 | 1.55 | 1.45 | 0.72 |
| 3.75 | 0.93 | 1.02 | 0.98 | 1.48 | 1.65 | 1.06 |
| 3.85 | 0.89 | 1.08 | 1.01 | 1.43 | 1.78 | 1.35 |
| 3.95 | 0.92 | 1.04 | 1.02 | 1.65 | 1.83 | 1.50 |
| 4.05 | 0.88 | 1.00 | 1.00 | 1.68 | 1.70 | 1.70 |
| 4.15 | 0.84 | 0.98 | 1.01 | 1.52 | 1.56 | 1.83 |
| 4.25 | 0.82 | 0.95 | 1.00 | 1.22 | 1.56 | 1.78 |
| 4.35 | 0.79 | 0.91 | 0.95 | 1.26 | 1.47 | 1.85 |
| 4.45 | 0.76 | 0.93 | 0.96 | 1.71 | 1.39 | 1.71 |
| 4.55 | 0.73 | 0.91 | 0.92 | 1.99 | 1.39 | 1.63 |
| 4.65 | 0.74 | 0.91 | 0.93 | 1.57 | 1.47 | 1.52 |
| 4.75 | 0.74 | 0.90 | 0.92 | 1.26 | 1.81 | 1.42 |
| 4.85 | 0.72 | 0.93 | 0.96 | 1.11 | 2.01 | 1.47 |
| 4.95 | 0.76 | 0.94 | 0.95 | 0.94 | 1.71 | 1.60 |
| 5.05 | 0.78 | 0.91 | 0.96 | 0.82 | 1.27 | 1.86 |
| 5.15 | 0.82 | 0.94 | 0.96 | 0.81 | 0.96 | 1.85 |
| 5.25 | 0.86 | 0.98 | 0.97 | 0.86 | 0.77 | 1.52 |
| 5.35 | 0.92 | 1.01 | 0.99 | 0.85 | 0.74 | 1.14 |
| 5.45 | 0.95 | 0.99 | 0.98 | 0.75 | 0.69 | 0.89 |
| 5.55 | 0.98 | 1.02 | 0.99 | 0.69 | 0.64 | 0.72 |
| 5.65 | 1.00 | 1.08 | 1.00 | 0.74 | 0.62 | 0.70 |
| 5.75 | 1.03 | 1.15 | 1.01 | 0.76 | 0.62 | 0.62 |
| 5.85 | 1.03 | 1.18 | 1.05 | 0.80 | 0.64 | 0.62 |
| 5.95 | 1.02 | 1.18 | 1.04 | 0.73 | 0.62 | 0.60 |

At 900 K:

| r (Å) | Au–Au | Au–Cl | Au–I | Cl–Cl | Cl–I | I–I |
| --- | --- | --- | --- | --- | --- | --- |
| 2.05 | 0 | 0.01 | 0 | 0 | 0 | 0 |
| 2.15 | 0 | 1.02 | 0 | 0 | 0 | 0 |
| 2.25 | 0 | 4.51 | 0 | 0 | 0 | 0 |
| 2.35 | 0 | 5.05 | 0.15 | 0 | 0 | 0 |
| 2.45 | 0.07 | 3.22 | 1.92 | 0 | 0 | 0 |
| 2.55 | 0.58 | 1.48 | 4.99 | 0 | 0 | 0 |
| 2.65 | 1.61 | 0.88 | 4.83 | 0 | 0 | 0 |
| 2.75 | 2.38 | 0.65 | 2.88 | 0.06 | 0 | 0 |
| 2.85 | 2.64 | 0.65 | 1.46 | 0.03 | 0 | 0 |
| 2.95 | 2.31 | 0.67 | 0.85 | 0.16 | 0.03 | 0 |
| 3.05 | 1.86 | 0.71 | 0.65 | 0.39 | 0.10 | 0 |
| 3.15 | 1.50 | 0.76 | 0.61 | 0.50 | 0.25 | 0.01 |
| 3.25 | 1.24 | 0.83 | 0.59 | 0.75 | 0.49 | 0.05 |
| 3.35 | 1.13 | 0.90 | 0.68 | 0.98 | 0.77 | 0.10 |
| 3.45 | 0.97 | 0.82 | 0.75 | 1.34 | 0.99 | 0.26 |
| 3.55 | 0.94 | 1.00 | 0.81 | 1.31 | 1.29 | 0.48 |
| 3.65 | 0.91 | 0.93 | 0.89 | 1.39 | 1.49 | 0.73 |
| 3.75 | 0.92 | 0.96 | 0.92 | 1.44 | 1.72 | 1.01 |
| 3.85 | 0.89 | 0.96 | 0.95 | 1.49 | 1.70 | 1.24 |
| 3.95 | 0.88 | 0.96 | 0.99 | 1.51 | 1.78 | 1.43 |
| 4.05 | 0.86 | 0.98 | 0.95 | 1.44 | 1.71 | 1.64 |
| 4.15 | 0.84 | 0.95 | 0.98 | 1.27 | 1.68 | 1.73 |
| 4.25 | 0.82 | 0.96 | 0.97 | 1.21 | 1.47 | 1.75 |
| 4.35 | 0.79 | 0.93 | 0.93 | 1.26 | 1.40 | 1.65 |
| 4.45 | 0.78 | 0.92 | 0.95 | 2.01 | 1.39 | 1.61 |
| 4.55 | 0.74 | 0.93 | 0.94 | 1.94 | 1.35 | 1.57 |
| 4.65 | 0.78 | 0.96 | 0.95 | 1.82 | 1.48 | 1.48 |
| 4.75 | 0.77 | 0.95 | 0.95 | 1.32 | 1.77 | 1.42 |
| 4.85 | 0.75 | 0.94 | 0.96 | 1.09 | 1.77 | 1.50 |
| 4.95 | 0.80 | 0.95 | 0.96 | 0.75 | 1.60 | 1.67 |
| 5.05 | 0.82 | 0.95 | 0.97 | 0.67 | 1.24 | 1.86 |
| 5.15 | 0.85 | 1.01 | 0.99 | 0.66 | 0.98 | 1.84 |
| 5.25 | 0.87 | 0.96 | 0.98 | 0.70 | 0.79 | 1.53 |
| 5.35 | 0.88 | 1.03 | 1.00 | 0.64 | 0.75 | 1.19 |
| 5.45 | 0.94 | 1.01 | 1.00 | 0.59 | 0.69 | 0.96 |
| 5.55 | 0.96 | 1.06 | 0.99 | 0.69 | 0.72 | 0.84 |
| 5.65 | 0.98 | 1.09 | 1.02 | 0.73 | 0.70 | 0.72 |
| 5.75 | 0.99 | 1.11 | 1.03 | 0.77 | 0.67 | 0.68 |
| 5.85 | 0.99 | 1.13 | 1.04 | 0.61 | 0.70 | 0.65 |
| 5.95 | 1.00 | 1.16 | 1.05 | 0.74 | 0.71 | 0.61 |

At 1010 K:

| r (Å) | Au–Au | Au–Cl | Au–I | Cl–Cl | Cl–I | I–I |
| --- | --- | --- | --- | --- | --- | --- |
| 2.05 | 0 | 0.04 | 0 | 0 | 0 | 0 |
| 2.15 | 0 | 1.08 | 0 | 0 | 0 | 0 |
| 2.25 | 0 | 4.26 | 0 | 0 | 0 | 0 |
| 2.35 | 0.01 | 4.96 | 0.20 | 0 | 0 | 0 |
| 2.45 | 0.10 | 3.21 | 1.92 | 0 | 0 | 0 |
| 2.55 | 0.69 | 1.61 | 4.84 | 0 | 0 | 0.01 |
| 2.65 | 1.76 | 0.99 | 4.63 | 0 | 0 | 0.02 |
| 2.75 | 2.42 | 0.72 | 2.93 | 0 | 0 | 0.02 |
| 2.85 | 2.57 | 0.71 | 1.54 | 0.12 | 0.01 | 0.02 |
| 2.95 | 2.26 | 0.65 | 1.00 | 0.15 | 0.05 | 0.01 |
| 3.05 | 1.85 | 0.70 | 0.71 | 0.30 | 0.15 | 0.01 |
| 3.15 | 1.51 | 0.74 | 0.68 | 0.43 | 0.31 | 0.02 |
| 3.25 | 1.21 | 0.76 | 0.68 | 0.69 | 0.50 | 0.06 |
| 3.35 | 1.05 | 0.81 | 0.71 | 1.19 | 0.82 | 0.12 |
| 3.45 | 0.98 | 0.87 | 0.77 | 1.04 | 1.09 | 0.31 |
| 3.55 | 0.90 | 0.88 | 0.81 | 1.34 | 1.32 | 0.51 |
| 3.65 | 0.92 | 0.90 | 0.86 | 1.24 | 1.57 | 0.78 |
| 3.75 | 0.86 | 0.92 | 0.87 | 1.31 | 1.64 | 1.02 |
| 3.85 | 0.89 | 0.89 | 0.90 | 1.14 | 1.61 | 1.30 |
| 3.95 | 0.89 | 0.98 | 0.93 | 1.17 | 1.67 | 1.48 |
| 4.05 | 0.88 | 0.92 | 0.94 | 1.30 | 1.61 | 1.58 |
| 4.15 | 0.85 | 0.89 | 0.93 | 1.22 | 1.64 | 1.59 |
| 4.25 | 0.86 | 0.97 | 0.93 | 1.06 | 1.50 | 1.67 |
| 4.35 | 0.83 | 0.93 | 0.93 | 1.52 | 1.53 | 1.63 |
| 4.45 | 0.81 | 0.96 | 0.96 | 1.90 | 1.45 | 1.61 |
| 4.55 | 0.80 | 0.95 | 0.95 | 1.80 | 1.37 | 1.52 |
| 4.65 | 0.77 | 0.97 | 0.96 | 1.39 | 1.49 | 1.44 |
| 4.75 | 0.80 | 0.97 | 0.95 | 1.25 | 1.82 | 1.47 |
| 4.85 | 0.82 | 0.96 | 0.97 | 1.00 | 1.85 | 1.50 |
| 4.95 | 0.83 | 0.99 | 0.97 | 0.84 | 1.55 | 1.65 |
| 5.05 | 0.82 | 1.03 | 0.99 | 0.79 | 1.26 | 1.81 |
| 5.15 | 0.88 | 0.98 | 1.00 | 0.69 | 0.99 | 1.78 |
| 5.25 | 0.88 | 1.00 | 1.01 | 0.79 | 0.87 | 1.50 |
| 5.35 | 0.93 | 1.02 | 1.02 | 0.53 | 0.79 | 1.20 |
| 5.45 | 0.98 | 1.03 | 1.02 | 0.68 | 0.73 | 0.97 |
| 5.55 | 0.99 | 1.06 | 0.97 | 0.67 | 0.72 | 0.85 |
| 5.65 | 1.00 | 1.08 | 1.01 | 0.60 | 0.71 | 0.77 |
| 5.75 | 1.00 | 1.08 | 1.01 | 0.69 | 0.68 | 0.71 |
| 5.85 | 1.00 | 1.14 | 1.03 | 0.71 | 0.70 | 0.64 |
| 5.95 | 0.99 | 1.10 | 1.05 | 0.74 | 0.69 | 0.66 |

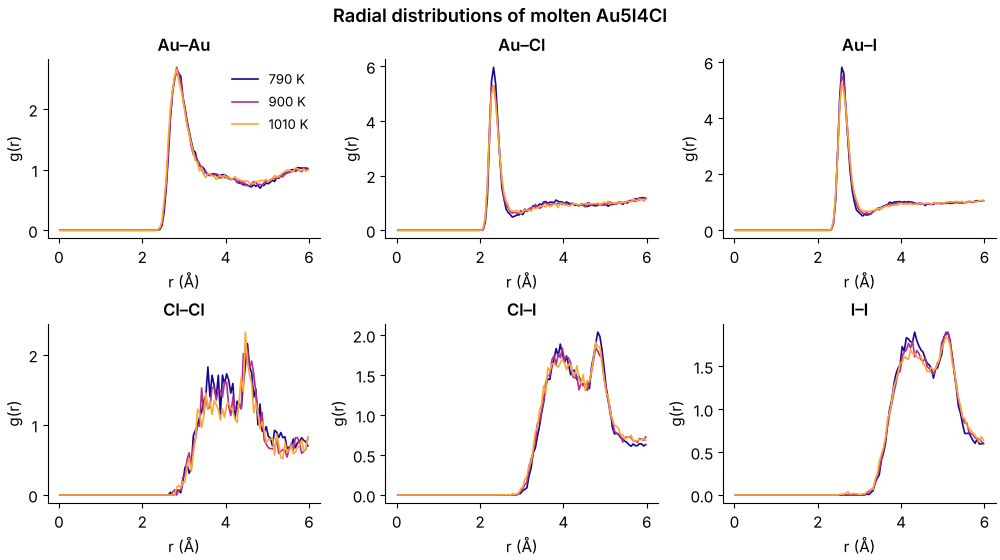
The radial distribution of each pair of elements in molten Au5I4Cl, at 790, 900 and 1010 K.

The number of neighbours is the integral of 4πr²ρ g(r) out to the minimum after the first peak, on the finer steps. A peak under 0.8 doesn't count, and a pair is left out unless g(r), smoothed, then falls to under 1 and under 0.6 of the peak within the range gathered.

| T (K) | Pair | Peak (Å) | Height | Minimum (Å) | Of the second round the first | Of the first round the second |
| --- | --- | --- | --- | --- | --- | --- |
| 790 | Au–Au | 2.83 | 2.6 | 4.85 | 6.09 | 6.09 |
| 900 | Au–Au | 2.83 | 2.7 | 4.55 | 5.09 | 5.09 |
| 1010 | Au–Au | 2.83 | 2.7 | 4.65 | 5.38 | 5.38 |
| 790 | Au–Cl | 2.33 | 6.0 | 2.85 | 0.35 | 1.73 |
| 900 | Au–Cl | 2.33 | 5.3 | 2.90 | 0.35 | 1.77 |
| 1010 | Au–Cl | 2.33 | 5.3 | 3.00 | 0.38 | 1.88 |
| 790 | Au–I | 2.58 | 5.8 | 3.15 | 1.78 | 2.23 |
| 900 | Au–I | 2.58 | 5.5 | 3.25 | 1.90 | 2.37 |
| 1010 | Au–I | 2.58 | 5.3 | 3.20 | 1.86 | 2.33 |

The same integral, out to about a covalent bond's length, shows bonds between elements that were given negative nominal charges, which those charges don't allow for. The crystal's are counted for as many atoms. All runs began from one melt, so any beyond the crystal's may have formed while that was made.

| T (K) | Pair | Within (Å) | Bonds in the box |
| --- | --- | --- | --- |
| crystal at rest | I–I | 3.15 | 0.0 |
| 1010 | I–I | 3.15 | 0.7 |

## Diffusion

The mean squared displacement of Au, in Å²:

| Time (ps) | 790 K | 900 K | 1010 K |
| --- | --- | --- | --- |
| 0.1 | 0.08 | 0.09 | 0.10 |
| 0.2 | 0.26 | 0.30 | 0.33 |
| 0.3 | 0.49 | 0.57 | 0.63 |
| 0.4 | 0.71 | 0.84 | 0.94 |
| 0.7 | 1.24 | 1.55 | 1.77 |
| 1.2 | 1.84 | 2.46 | 2.89 |
| 1.9 | 2.49 | 3.58 | 4.29 |
| 3.1 | 3.42 | 5.29 | 6.47 |
| 5.0 | 4.74 | 7.80 | 9.77 |
| 7.5 | 6.46 | 11.00 | 14.21 |
| 10.0 | 8.14 | 14.07 | 18.64 |
| 12.5 | 9.80 | 16.97 | 22.86 |
| 15.0 | 11.58 | 20.04 | 27.21 |
| 17.5 | 13.25 | 22.93 | 31.55 |
| 20.0 | 15.07 | 25.60 | 35.38 |

The mean squared displacement of Cl, in Å²:

| Time (ps) | 790 K | 900 K | 1010 K |
| --- | --- | --- | --- |
| 0.1 | 0.26 | 0.29 | 0.34 |
| 0.2 | 0.54 | 0.63 | 0.73 |
| 0.3 | 0.67 | 0.81 | 0.94 |
| 0.4 | 0.82 | 1.00 | 1.16 |
| 0.7 | 1.42 | 1.72 | 1.97 |
| 1.2 | 2.06 | 2.62 | 3.03 |
| 1.9 | 2.72 | 3.69 | 4.29 |
| 3.1 | 3.62 | 5.39 | 6.10 |
| 5.0 | 4.72 | 7.83 | 8.83 |
| 7.5 | 6.02 | 10.97 | 12.78 |
| 10.0 | 7.50 | 13.62 | 16.42 |
| 12.5 | 9.11 | 15.89 | 19.81 |
| 15.0 | 10.49 | 18.15 | 23.11 |
| 17.5 | 11.89 | 19.73 | 26.38 |
| 20.0 | 13.10 | 22.00 | 29.33 |

The mean squared displacement of I, in Å²:

| Time (ps) | 790 K | 900 K | 1010 K |
| --- | --- | --- | --- |
| 0.1 | 0.11 | 0.13 | 0.14 |
| 0.2 | 0.28 | 0.33 | 0.36 |
| 0.3 | 0.49 | 0.57 | 0.62 |
| 0.4 | 0.66 | 0.78 | 0.86 |
| 0.7 | 1.06 | 1.30 | 1.45 |
| 1.2 | 1.56 | 2.05 | 2.29 |
| 1.9 | 2.03 | 2.86 | 3.26 |
| 3.1 | 2.61 | 4.02 | 4.66 |
| 5.0 | 3.44 | 5.62 | 6.74 |
| 7.5 | 4.54 | 7.60 | 9.46 |
| 10.0 | 5.52 | 9.53 | 12.15 |
| 12.5 | 6.64 | 11.53 | 14.94 |
| 15.0 | 7.56 | 13.62 | 17.71 |
| 17.5 | 8.33 | 15.77 | 19.99 |
| 20.0 | 9.24 | 17.88 | 22.19 |

D is a sixth of the slope between a tenth and four tenths of the run, with an error from resampling the atoms. The table has it in 10⁻⁵ cm²/s, which is a tenth of an Å²/ps.

| Element | 790 K | 900 K | 1010 K |
| --- | --- | --- | --- |
| Au | 1.14 ± 0.07 | 1.98 ± 0.11 | 2.85 ± 0.16 |
| Cl | 0.95 ± 0.10 | 1.53 ± 0.20 | 2.27 ± 0.22 |
| I | 0.64 ± 0.05 | 1.36 ± 0.08 | 1.73 ± 0.10 |

## Ionic conductivity

If the ions moved independently with their nominal charges, σ would be Σ N q² D / (V kT), which is 16.02 S/cm when q is in e, D in Å²/ps, V in Å³ and kT in eV. At 790 K that is 16.02 × (160 × 1² × 0.1140 + 32 × 1² × 0.0946 + 128 × 1² × 0.0642)/(11224 × 0.0681) = 0.62 S/cm. Ions that are bound in a complex move together and carry less. So the second value uses the growth of the squared total dipole, Σ q r, between 1 and 3 ps, in the place of 6 t Σ N q² D. Its error is from five blocks.

| T (K) | Independent (S/cm) | Dipole's growth over 6 t V (e²/Å ps) | Together (S/cm) |
| --- | --- | --- | --- |
| 790 | 0.62 ± 0.03 | 1.38e-3 ± 2.22e-4 | 0.32 ± 0.05 |
| 900 | 0.97 ± 0.04 | 3.03e-3 ± 6.83e-4 | 0.63 ± 0.14 |
| 1010 | 1.20 ± 0.05 | 4.11e-3 ± 1.63e-3 | 0.76 ± 0.30 |

## Viscosity

The viscosity is V/kT times the integral of a shear stress's correlation with itself. Five independent shear stresses were followed, each in two halves of the run, and the error is the standard error of those ten. The table has the integral in mPa s against its upper limit.

| Limit (ps) | 790 K | 900 K | 1010 K |
| --- | --- | --- | --- |
| 0.2 | 0.84 ± 0.08 | 0.77 ± 0.06 | 0.68 ± 0.05 |
| 0.4 | 1.33 ± 0.14 | 1.12 ± 0.12 | 0.97 ± 0.09 |
| 0.6 | 1.64 ± 0.17 | 1.37 ± 0.18 | 1.14 ± 0.13 |
| 0.8 | 1.88 ± 0.20 | 1.57 ± 0.25 | 1.27 ± 0.18 |
| 1.0 | 2.11 ± 0.26 | 1.78 ± 0.31 | 1.38 ± 0.21 |
| 1.2 | 2.29 ± 0.32 | 1.96 ± 0.37 | 1.50 ± 0.25 |
| 1.4 | 2.49 ± 0.36 | 2.15 ± 0.43 | 1.53 ± 0.27 |
| 1.6 | 2.68 ± 0.41 | 2.27 ± 0.49 | 1.51 ± 0.30 |
| 1.8 | 2.87 ± 0.44 | 2.37 ± 0.52 | 1.54 ± 0.34 |
| 2.0 | 2.99 ± 0.48 | 2.47 ± 0.55 | 1.66 ± 0.38 |
| 2.2 | 3.20 ± 0.52 | 2.57 ± 0.58 | 1.73 ± 0.42 |
| 2.4 | 3.37 ± 0.57 | 2.70 ± 0.62 | 1.79 ± 0.46 |
| 2.6 | 3.53 ± 0.63 | 2.77 ± 0.66 | 1.86 ± 0.49 |
| 2.8 | 3.66 ± 0.69 | 2.86 ± 0.70 | 1.94 ± 0.53 |
| 3.0 | 3.75 ± 0.73 | 2.99 ± 0.74 | 2.07 ± 0.58 |
| 3.2 | 3.88 ± 0.77 | 3.13 ± 0.77 | 2.15 ± 0.62 |
| 3.4 | 3.96 ± 0.81 | 3.27 ± 0.81 | 2.18 ± 0.63 |
| 3.6 | 4.04 ± 0.84 | 3.37 ± 0.87 | 2.25 ± 0.67 |
| 3.8 | 4.05 ± 0.88 | 3.51 ± 0.89 | 2.27 ± 0.71 |
| 4.0 | 4.10 ± 0.90 | 3.60 ± 0.92 | 2.29 ± 0.72 |

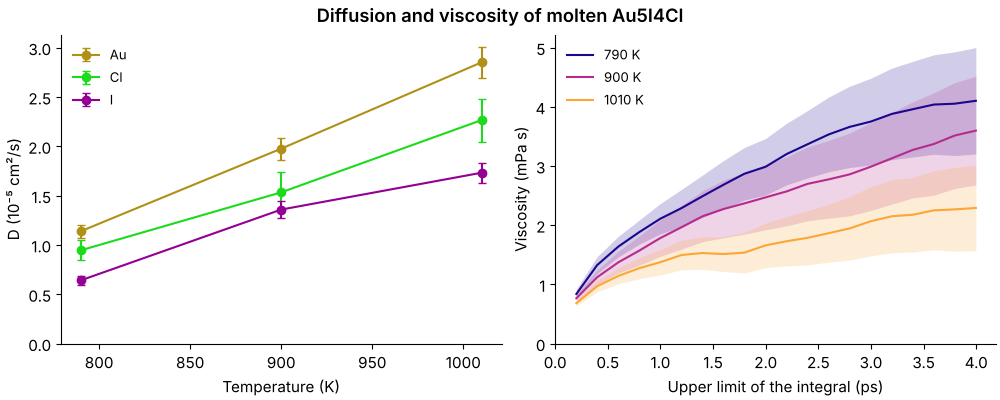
Each element's diffusion coefficient in molten Au5I4Cl against temperature (left), and the Green–Kubo integral of its shear stress with its standard error (right). Its noise grows with the limit, so a viscosity is read from the first stretch that rises by under 15%, if there is one, and leaves out any later drift.

Noise grows with the limit, so the value taken is the mean over the first stretch, from 0.6, 1, 1.4 or 2 ps to twice that, in which the integral rises by under 15%. Half that stretch's change is added to its error in quadrature. Failing such a stretch the last is used, and gives only a lower limit if the rise is larger than the error. At 790 K it is over 3.68 ± 0.90 mPa s, from 2 to 4 ps. At 900 K it is over 3.02 ± 0.93 mPa s, from 2 to 4 ps. At 1010 K it is 2.02 ± 0.65 mPa s, from 2 to 4 ps.
